# Permittivity and Born charges: TlAgAs3AuO9, polymorph S32

The nominal charges in TlAgAs3AuO9 are Tl +1, Ag +1, As +5, Au +1 and O -2.

## The electrons' response

A steady field polarises the electrons while the nuclei stay where they are. Density-functional perturbation theory gives that response, local fields included, here in r²SCAN in our DFT code, starting from a mesh of 4×4×4 k-points. The cell is the one that was relaxed for the vibrations, in r²SCAN+rVV10, and the axes are its Cartesian ones. The gap in this run is 1.69 eV.

It printed the following, with the sites numbered from 0 in the order O1, O2, O3, O4, O5, O6, O7, O8, O9, O10, O11, O12, O13, O14, O15, O16, O17, O18, As1, As2, As3, As4, As5, As6, Ag1, Ag2, Au1, Au2, Tl1, Tl2.

```
  ε∞ (high-frequency dielectric tensor):
        5.194262     0.000000     0.040838
        0.000000     4.999472     0.000000
        0.040838     0.000000     4.892586
  Born effective charges Z* (e; rows j = field, columns β = displacement):
    site 0:
        -1.40716   -0.00000    0.10943
        -0.00000   -2.40115    0.00000
         0.30539    0.00000   -2.00739
    site 1:
        -1.89834   -0.50891   -0.09696
        -0.45907   -1.42227    0.29982
        -0.21059    0.35783   -2.45996
    site 2:
        -2.32633    0.37292   -0.46930
         0.37910   -1.93571   -0.61266
        -0.40984   -0.38565   -1.83463
    site 3:
        -1.39360   -0.00000    0.05302
        -0.00000   -2.47411    0.00000
         0.28085    0.00000   -1.96432
    site 4:
        -1.89834    0.50891   -0.09696
         0.45907   -1.42227   -0.29982
        -0.21059   -0.35783   -2.45996
    site 5:
        -2.18572   -0.58802    0.16115
        -0.53529   -1.80947    0.29368
         0.03482    0.40923   -1.86327
    site 6:
        -1.39360   -0.00000    0.05302
        -0.00000   -2.47411    0.00000
         0.28085    0.00000   -1.96432
    site 7:
        -2.18572   -0.58802    0.16115
        -0.53529   -1.80947    0.29368
         0.03482    0.40923   -1.86327
    site 8:
        -1.89834    0.50891   -0.09696
         0.45907   -1.42227   -0.29982
        -0.21059   -0.35783   -2.45996
    site 9:
        -1.40716   -0.00000    0.10943
        -0.00000   -2.40115    0.00000
         0.30539    0.00000   -2.00739
    site 10:
        -2.32633    0.37292   -0.46930
         0.37910   -1.93571   -0.61266
        -0.40984   -0.38565   -1.83463
    site 11:
        -1.89834   -0.50891   -0.09696
        -0.45907   -1.42227    0.29982
        -0.21059    0.35783   -2.45996
    site 12:
        -1.63106   -0.00000    0.18927
        -0.00000   -2.49771    0.00000
         0.43881    0.00000   -2.17348
    site 13:
        -2.32633   -0.37292   -0.46930
        -0.37910   -1.93571    0.61266
        -0.40984    0.38565   -1.83463
    site 14:
        -2.18572    0.58802    0.16115
         0.53529   -1.80947   -0.29368
         0.03482   -0.40923   -1.86327
    site 15:
        -1.63106   -0.00000    0.18927
        -0.00000   -2.49771    0.00000
         0.43881    0.00000   -2.17348
    site 16:
        -2.18572    0.58802    0.16115
         0.53529   -1.80947   -0.29368
         0.03482   -0.40923   -1.86327
    site 17:
        -2.32633   -0.37292   -0.46930
        -0.37910   -1.93571    0.61266
        -0.40984    0.38565   -1.83463
    site 18:
         5.12701    0.09148    0.18382
        -0.03405    4.87730    0.07423
         0.57565    0.00200    3.61860
    site 19:
         5.12701   -0.09148    0.18382
         0.03405    4.87730   -0.07423
         0.57565   -0.00200    3.61860
    site 20:
         5.12701   -0.09148    0.18382
         0.03405    4.87730   -0.07423
         0.57565   -0.00200    3.61860
    site 21:
         5.12701    0.09148    0.18382
        -0.03405    4.87730    0.07423
         0.57565    0.00200    3.61860
    site 22:
         4.21179   -0.00000   -0.21216
        -0.00000    4.99606   -0.00000
        -1.23827   -0.00000    4.05684
    site 23:
         4.21179   -0.00000   -0.21216
        -0.00000    4.99606   -0.00000
        -1.23827   -0.00000    4.05684
    site 24:
         0.94871   -0.00000   -0.04915
        -0.00000    0.89855   -0.00000
        -0.06431   -0.00000    1.85228
    site 25:
         0.94871   -0.00000   -0.04915
        -0.00000    0.89855   -0.00000
        -0.06431   -0.00000    1.85228
    site 26:
         0.27651   -0.00000    0.05525
        -0.00000    0.15714    0.00000
         0.08440    0.00000    2.36526
    site 27:
         0.27651   -0.00000    0.05525
        -0.00000    0.15714    0.00000
         0.08440    0.00000    2.36526
    site 28:
         1.56156   -0.00000    0.29694
        -0.00000    1.90151   -0.00000
         0.21303   -0.00000    2.94931
    site 29:
         1.56156   -0.00000    0.29694
        -0.00000    1.90151   -0.00000
         0.21303   -0.00000    2.94931
  Z* charge neutrality: 3.899e-2 e pre-enforcement
  solved inside a basis spanned on kpoints, on 6×6×6 k-points, taken by the longest dipole's decay: ε∞ is read to err by 3.2e-2, Z* by 1.3e-1 e
```

From the change between its meshes, our DFT code puts the error of ε∞ at 0.032 and that of the charges at 0.13 e.

The principal values of the electronic permittivity ε∞ are 4.887, 4.999 and 5.200, with a mean of 5.029. Their square roots, 2.211, 2.236 and 2.280, are the refractive indices well below the gap and above the vibrations.

## Born charges

A Born charge Z*(αβ) is the dipole along α that appears for each Å that the atom moves along β, which is also the force along β in a field along α. The charges have to sum to zero over the cell. Our DFT code's raw ones missed that by 0.039 e, which it took off itself. The printed tensors come to the following in e, for one atom of each site:

| Site | Atoms | Mean | Principal values of the symmetric part |
| --- | --- | --- | --- |
| O1 | 2 | -1.939 | -2.40 -2.07 -1.34 |
| O2 | 4 | -1.927 | -2.56 -2.19 -1.03 |
| O3 | 4 | -2.032 | -2.60 -2.39 -1.11 |
| O4 | 2 | -1.944 | -2.47 -2.01 -1.35 |
| O6 | 4 | -1.953 | -2.69 -1.86 -1.30 |
| O13 | 2 | -2.101 | -2.50 -2.32 -1.49 |
| As1 | 4 | 4.541 | 3.53 4.87 5.22 |
| As5 | 2 | 4.422 | 3.40 4.86 5.00 |
| Ag1 | 2 | 1.233 | 0.90 0.95 1.86 |
| Au1 | 2 | 0.933 | 0.16 0.27 2.37 |
| Tl1 | 2 | 2.137 | 1.52 1.90 2.99 |

The mean Born charges are -1.98 on O (nominally -2), +4.50 on As (nominally +5), +1.23 on Ag (nominally +1), +0.93 on Au (nominally +1) and +2.14 on Tl (nominally +1). A Born charge differs from the ion's own charge because electrons shift along the bonds as their lengths change. The nominal charges are only those assumed for the formula, and needn't be the ions' own.

## The lattice's part

In a slow field the ions move too, along the modes that were calculated for the vibrations at Γ. A mode with the mass-weighted eigenvector e has the dipole p(α) = Σ Z*(αβ) e(β)/√m, summed over the atoms, and adds 4π(e²/4πε₀) p(α) p(β)/(V ω²) to the permittivity, where e²/4πε₀ = 14.400 eV Å.

For the mode that adds most, at 51 cm⁻¹ (Bu), |p|² is 0.05997 e²/amu, ω² is 0.00940 eV/Å²/amu and V is 386.97 Å³. So it adds 4π × 14.400 × 0.05997/(386.97 × 0.00940) = 2.982 to the trace, or 0.994 to the mean. All the real modes that carry a dipole follow.

| cm⁻¹ | Symmetry | Dipole p (e/√amu) | Δε xx | yy | zz | yz | xz | xy | Mean |
| --- | --- | --- | --- | --- | --- | --- | --- | --- | --- |
| 50.6 | Bu | -0.1684 0.0000 0.1778 | 1.410 | 0.000 | 1.572 | 0.000 | -1.489 | 0.000 | 0.994 |
| 57.5 | Au | 0.0000 -0.1390 0.0000 | 0.000 | 0.744 | 0.000 | 0.000 | 0.000 | 0.000 | 0.248 |
| 71.9 | Au | 0.0000 0.2081 0.0000 | 0.000 | 1.066 | 0.000 | 0.000 | 0.000 | 0.000 | 0.355 |
| 73.0 | Bu | 0.1156 0.0000 0.2796 | 0.319 | 0.000 | 1.865 | 0.000 | 0.771 | 0.000 | 0.728 |
| 78.2 | Bu | -0.0797 0.0000 -0.1421 | 0.132 | 0.000 | 0.419 | 0.000 | 0.235 | 0.000 | 0.184 |
| 92.9 | Au | 0.0000 0.0888 0.0000 | 0.000 | 0.116 | 0.000 | 0.000 | 0.000 | 0.000 | 0.039 |
| 109.5 | Bu | 0.0773 0.0000 -0.0154 | 0.063 | 0.000 | 0.003 | 0.000 | -0.013 | 0.000 | 0.022 |
| 119.6 | Bu | 0.0513 0.0000 0.0521 | 0.023 | 0.000 | 0.024 | 0.000 | 0.024 | 0.000 | 0.016 |
| 148.9 | Au | 0.0000 0.0853 0.0000 | 0.000 | 0.042 | 0.000 | 0.000 | 0.000 | 0.000 | 0.014 |
| 160.3 | Au | 0.0000 -0.0082 0.0000 | 0.000 | 0.000 | 0.000 | 0.000 | 0.000 | 0.000 | 0.000 |
| 181.2 | Bu | 0.1744 0.0000 0.3122 | 0.118 | 0.000 | 0.378 | 0.000 | 0.211 | 0.000 | 0.165 |
| 215.7 | Bu | -0.3483 0.0000 0.3269 | 0.332 | 0.000 | 0.292 | 0.000 | -0.311 | 0.000 | 0.208 |
| 234.8 | Bu | -0.0139 0.0000 -0.1653 | 0.000 | 0.000 | 0.063 | 0.000 | 0.005 | 0.000 | 0.021 |
| 237.8 | Au | 0.0000 0.0487 0.0000 | 0.000 | 0.005 | 0.000 | 0.000 | 0.000 | 0.000 | 0.002 |
| 283.2 | Au | 0.0000 -0.2241 0.0000 | 0.000 | 0.080 | 0.000 | 0.000 | 0.000 | 0.000 | 0.027 |
| 285.1 | Bu | -0.1974 0.0000 0.0217 | 0.061 | 0.000 | 0.001 | 0.000 | -0.007 | 0.000 | 0.021 |
| 293.9 | Bu | 0.0303 0.0000 0.0467 | 0.001 | 0.000 | 0.003 | 0.000 | 0.002 | 0.000 | 0.002 |
| 330.4 | Bu | -0.2273 0.0000 -0.3020 | 0.060 | 0.000 | 0.106 | 0.000 | 0.080 | 0.000 | 0.055 |
| 335.8 | Bu | -0.0274 0.0000 -0.1569 | 0.001 | 0.000 | 0.028 | 0.000 | 0.005 | 0.000 | 0.010 |
| 361.1 | Au | 0.0000 -1.2880 0.0000 | 0.000 | 1.618 | 0.000 | 0.000 | 0.000 | 0.000 | 0.539 |
| 389.4 | Au | 0.0000 -1.0180 0.0000 | 0.000 | 0.869 | 0.000 | 0.000 | 0.000 | 0.000 | 0.290 |
| 391.1 | Bu | 1.1279 0.0000 0.0154 | 1.057 | 0.000 | 0.000 | 0.000 | 0.014 | 0.000 | 0.353 |
| 399.2 | Bu | 1.3036 0.0000 0.1288 | 1.356 | 0.000 | 0.013 | 0.000 | 0.134 | 0.000 | 0.456 |
| 452.5 | Bu | -0.2289 0.0000 -0.2040 | 0.033 | 0.000 | 0.026 | 0.000 | 0.029 | 0.000 | 0.019 |
| 475.9 | Au | 0.0000 -0.4744 0.0000 | 0.000 | 0.126 | 0.000 | 0.000 | 0.000 | 0.000 | 0.042 |
| 518.4 | Au | 0.0000 0.5713 0.0000 | 0.000 | 0.154 | 0.000 | 0.000 | 0.000 | 0.000 | 0.051 |
| 538.3 | Bu | 1.4464 0.0000 -0.1740 | 0.918 | 0.000 | 0.013 | 0.000 | -0.110 | 0.000 | 0.310 |
| 551.4 | Au | 0.0000 -1.6836 0.0000 | 0.000 | 1.185 | 0.000 | 0.000 | 0.000 | 0.000 | 0.395 |
| 572.0 | Bu | 0.5094 0.0000 0.2744 | 0.101 | 0.000 | 0.029 | 0.000 | 0.054 | 0.000 | 0.043 |
| 576.7 | Au | 0.0000 -0.6019 0.0000 | 0.000 | 0.138 | 0.000 | 0.000 | 0.000 | 0.000 | 0.046 |
| 593.2 | Au | 0.0000 0.2420 0.0000 | 0.000 | 0.021 | 0.000 | 0.000 | 0.000 | 0.000 | 0.007 |
| 597.9 | Bu | -0.4706 0.0000 -0.5329 | 0.079 | 0.000 | 0.101 | 0.000 | 0.089 | 0.000 | 0.060 |
| 625.7 | Au | 0.0000 -0.3949 0.0000 | 0.000 | 0.051 | 0.000 | 0.000 | 0.000 | 0.000 | 0.017 |
| 626.1 | Bu | -0.6192 0.0000 0.1658 | 0.124 | 0.000 | 0.009 | 0.000 | -0.033 | 0.000 | 0.044 |
| 640.8 | Bu | 0.3555 0.0000 0.0563 | 0.039 | 0.000 | 0.001 | 0.000 | 0.006 | 0.000 | 0.013 |
| 657.1 | Bu | 0.1213 0.0000 -2.2583 | 0.004 | 0.000 | 1.502 | 0.000 | -0.081 | 0.000 | 0.502 |
| 690.8 | Au | 0.0000 -0.0425 0.0000 | 0.000 | 0.000 | 0.000 | 0.000 | 0.000 | 0.000 | 0.000 |
| 707.0 | Au | 0.0000 -0.1299 0.0000 | 0.000 | 0.004 | 0.000 | 0.000 | 0.000 | 0.000 | 0.001 |
| 713.6 | Bu | -0.1547 0.0000 -0.4737 | 0.006 | 0.000 | 0.056 | 0.000 | 0.018 | 0.000 | 0.021 |
| 739.8 | Au | 0.0000 -0.0728 0.0000 | 0.000 | 0.001 | 0.000 | 0.000 | 0.000 | 0.000 | 0.000 |
| 746.5 | Bu | -0.0618 0.0000 -0.3377 | 0.001 | 0.000 | 0.026 | 0.000 | 0.005 | 0.000 | 0.009 |
| 750.1 | Bu | 0.0142 0.0000 -0.1119 | 0.000 | 0.000 | 0.003 | 0.000 | 0.000 | 0.000 | 0.001 |

With ε∞, the static permittivity is:

```
11.434   0.000  -0.320
 0.000  11.223   0.000
-0.320   0.000  11.426
```

Its principal values are 11.11, 11.22 and 11.75, with a mean of 11.36, of which the lattice gives 56%. It is the value at fixed cell shape, harmonic and at 0 K.

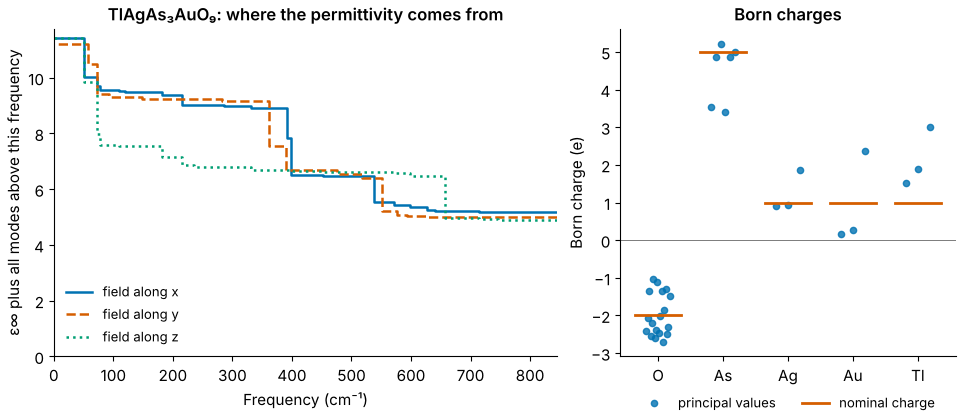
Left: the diagonal entries of the permittivity of polymorph S32 of TlAgAs3AuO9, as ε∞ plus what each real polar mode adds, summed from the highest mode down, so that they reach the static values at zero frequency. Right: the three principal values of the Born charge of each site, by element.

## Longitudinal modes

A long longitudinal wave of polarisation carries its own field, which stiffens it. For a wave along the unit vector q, the dynamical matrix gains 4π(e²/4πε₀) (q·p)(q·p)′/(V q·ε∞·q) between any two polar modes. The table has the polar modes' frequencies in cm⁻¹, in order, without that field and for waves along each axis. A row needn't be one mode throughout, since the field mixes them.

| No field | q along x | q along y | q along z |
| --- | --- | --- | --- |
| 50.6 | 53.8 | 50.6 | 53.7 |
| 57.5 | 57.5 | 59.1 | 57.5 |
| 71.9 | 71.9 | 73.0 | 71.9 |
| 73.0 | 74.2 | 76.1 | 76.8 |
| 78.2 | 79.0 | 78.2 | 85.8 |
| 92.9 | 92.9 | 93.6 | 92.9 |
| 109.5 | 109.8 | 109.5 | 109.5 |
| 119.6 | 119.8 | 119.6 | 119.8 |
| 148.9 | 148.9 | 149.3 | 148.9 |
| 160.3 | 160.3 | 160.3 | 160.3 |
| 181.2 | 182.2 | 181.2 | 185.5 |
| 215.7 | 219.2 | 215.7 | 220.5 |
| 234.8 | 234.8 | 234.8 | 236.3 |
| 237.8 | 237.8 | 237.9 | 237.8 |
| 283.2 | 283.2 | 284.0 | 283.2 |
| 285.1 | 285.9 | 285.1 | 285.1 |
| 293.9 | 293.9 | 293.9 | 294.0 |
| 330.4 | 331.1 | 330.4 | 332.6 |
| 335.8 | 335.8 | 335.8 | 336.9 |
| 361.1 | 361.1 | 375.2 | 361.1 |
| 389.4 | 389.4 | 391.1 | 389.4 |
| 391.1 | 394.3 | 399.2 | 391.1 |
| 399.2 | 443.8 | 422.6 | 399.5 |
| 452.5 | 456.7 | 452.5 | 453.2 |
| 475.9 | 475.9 | 479.8 | 475.9 |
| 518.4 | 518.4 | 521.3 | 518.4 |
| 538.3 | 551.4 | 538.3 | 538.7 |
| 551.4 | 565.6 | 572.0 | 551.4 |
| 572.0 | 576.7 | 573.3 | 572.7 |
| 576.7 | 587.5 | 592.3 | 576.7 |
| 593.2 | 593.2 | 597.9 | 593.2 |
| 597.9 | 609.2 | 619.6 | 600.1 |
| 625.7 | 625.7 | 626.1 | 625.7 |
| 626.1 | 636.9 | 640.8 | 626.2 |
| 640.8 | 655.7 | 657.1 | 640.8 |
| 657.1 | 667.5 | 664.9 | 690.8 |
| 690.8 | 690.8 | 690.9 | 707.0 |
| 707.0 | 707.0 | 708.1 | 709.1 |
| 713.6 | 714.7 | 713.6 | 739.8 |
| 739.8 | 739.8 | 740.0 | 740.7 |
| 746.5 | 746.7 | 746.5 | 749.8 |
| 750.1 | 750.1 | 750.1 | 774.7 |

The Lyddane–Sachs–Teller relation checks the bookkeeping: the product of the squared frequencies with the field, over that without it, has to equal ε(0)/ε∞ along q. Along x the product is 2.201, and 11.434/5.194 = 2.201. Along y the product is 2.245, and 11.223/4.999 = 2.245. Along z the product is 2.335, and 11.426/4.893 = 2.335.

Over all directions the highest polar vibration reaches 775 cm⁻¹, against 750 without the field.

## Error bars

The response was calculated again on the same structure in HSE06, from a mesh of 3×2×2, to see how much rests on the functional. That run printed:

```
  ε∞ (high-frequency dielectric tensor):
        4.817250     0.000000     0.044165
        0.000000     4.678531     0.000000
        0.044165     0.000000     4.459287
  Born effective charges Z* (e; rows j = field, columns β = displacement):
    site 0:
        -1.43778   -0.00000    0.13645
        -0.00000   -2.43297    0.00000
         0.30082    0.00000   -2.03173
    site 1:
        -1.94101   -0.50635   -0.10769
        -0.45850   -1.47749    0.34363
        -0.22441    0.36806   -2.46911
    site 2:
        -2.32027    0.34874   -0.47688
         0.35729   -1.93715   -0.62082
        -0.40325   -0.39773   -1.83574
    site 3:
        -1.41155   -0.00000    0.06611
        -0.00000   -2.49716    0.00000
         0.27791    0.00000   -1.97715
    site 4:
        -1.94101    0.50635   -0.10769
         0.45850   -1.47749   -0.34363
        -0.22441   -0.36806   -2.46911
    site 5:
        -2.19322   -0.58890    0.16446
        -0.54231   -1.81279    0.30930
         0.05239    0.40064   -1.83618
    site 6:
        -1.41155   -0.00000    0.06611
        -0.00000   -2.49716    0.00000
         0.27791    0.00000   -1.97715
    site 7:
        -2.19322   -0.58890    0.16446
        -0.54231   -1.81279    0.30930
         0.05239    0.40064   -1.83618
    site 8:
        -1.94101    0.50635   -0.10769
         0.45850   -1.47749   -0.34363
        -0.22441   -0.36806   -2.46911
    site 9:
        -1.43778   -0.00000    0.13645
        -0.00000   -2.43297    0.00000
         0.30082    0.00000   -2.03173
    site 10:
        -2.32027    0.34874   -0.47688
         0.35729   -1.93715   -0.62082
        -0.40325   -0.39773   -1.83574
    site 11:
        -1.94101   -0.50635   -0.10769
        -0.45850   -1.47749    0.34363
        -0.22441    0.36806   -2.46911
    site 12:
        -1.64790   -0.00000    0.19427
        -0.00000   -2.47497    0.00000
         0.42096    0.00000   -2.15795
    site 13:
        -2.32027   -0.34874   -0.47688
        -0.35729   -1.93715    0.62082
        -0.40325    0.39773   -1.83574
    site 14:
        -2.19322    0.58890    0.16446
         0.54231   -1.81279   -0.30930
         0.05239   -0.40064   -1.83618
    site 15:
        -1.64790   -0.00000    0.19427
        -0.00000   -2.47497    0.00000
         0.42096    0.00000   -2.15795
    site 16:
        -2.19322    0.58890    0.16446
         0.54231   -1.81279   -0.30930
         0.05239   -0.40064   -1.83618
    site 17:
        -2.32027   -0.34874   -0.47688
        -0.35729   -1.93715    0.62082
        -0.40325    0.39773   -1.83574
    site 18:
         5.18462    0.09704    0.19085
        -0.00655    4.96466    0.07691
         0.53076   -0.00499    3.65884
    site 19:
         5.18462   -0.09704    0.19085
         0.00655    4.96466   -0.07691
         0.53076    0.00499    3.65884
    site 20:
         5.18462   -0.09704    0.19085
         0.00655    4.96466   -0.07691
         0.53076    0.00499    3.65884
    site 21:
         5.18462    0.09704    0.19085
        -0.00655    4.96466    0.07691
         0.53076   -0.00499    3.65884
    site 22:
         4.31953   -0.00000   -0.22361
        -0.00000    5.04711   -0.00000
        -1.14031   -0.00000    4.07416
    site 23:
         4.31953   -0.00000   -0.22361
        -0.00000    5.04711   -0.00000
        -1.14031   -0.00000    4.07416
    site 24:
         0.96543   -0.00000   -0.06003
        -0.00000    0.83988   -0.00000
        -0.06743   -0.00000    1.82305
    site 25:
         0.96543   -0.00000   -0.06003
        -0.00000    0.83988   -0.00000
        -0.06743   -0.00000    1.82305
    site 26:
         0.26306   -0.00000    0.05720
        -0.00000    0.20107    0.00000
         0.09396    0.00000    2.29046
    site 27:
         0.26306   -0.00000    0.05720
        -0.00000    0.20107    0.00000
         0.09396    0.00000    2.29046
    site 28:
         1.48898   -0.00000    0.28814
        -0.00000    1.84260   -0.00000
         0.20311   -0.00000    2.94355
    site 29:
         1.48898   -0.00000    0.28814
        -0.00000    1.84260   -0.00000
         0.20311   -0.00000    2.94355
  Z* charge neutrality: 1.898e-1 e pre-enforcement
  solved inside a basis spanned on kpoints, on 6×4×4 k-points, which do not settle them: ε∞ is read to err by 5.1e-2, Z* by 2.1e-1 e
```

Its mean ε∞ is 4.6517, and its Born charges differ from the first run's by at most 0.108 e. Our DFT code puts this run's own error in ε∞ at 0.051.

The mean of ε∞ is 5.03 ± 0.04. Worked out again, it changes by 0.032 with ε∞ raised by the program's estimate of its error. With the field's response in HSE06 instead it is 4.65, which the error bar leaves out.

The mean static permittivity is 11.36 ± 0.33. Worked out again, it changes by 0.019 with every frequency raised by 0.09%, as the tests moved the first frozen mode, with its noise added in quadrature; by 0.325 with the Born charges raised by the program's estimate of their error; by 0.032 with ε∞ raised by the program's estimate of its error. In quadrature those give 0.327. With the field's response in HSE06 instead it is 10.95, which the error bar leaves out.

The error bars are numerical, and rounded up. They leave out the functional's own error, which is usually the larger, and all effects of temperature.

```
Our DFT code, r²SCAN, ε∞ and the Born charges: 30 atoms (C2/m at rest), 4×4×4 k-points, 500 eV, 97 s on one NVIDIA GB200 GPU
Our DFT code, HSE06, ε∞ and the Born charges: 30 atoms (C2/m at rest), 3×2×2 k-points, 500 eV, 3.9 min on one NVIDIA GB200 GPU
```

## Limits

The static value is harmonic, at 0 K and fixed cell shape, and leaves out any conduction by ions or electrons. The gap in r²SCAN is 1.69 eV. Such functionals usually make gaps too narrow, which makes ε∞ too high.
